# The vibrations of In4TeCl16

The nominal charges in In4TeCl16 are In +3, Te +4 and Cl -1. These are the harmonic vibrations of its low states, in a learned interatomic potential.

## S1, at 0.0 meV/atom

Harmonic phonons, in a supercell of 84 atoms: the mean frequency is 4.99 THz and the highest 11.36 THz.
This small supercell only interpolates most wave vectors, so imaginary modes in it are weak evidence of instability. They came out at q = (0, 0.5, 0), 0.79i THz (its cell is too large to follow); q = (0, 0.5, 0.5), 0.58i THz (its cell is too large to follow).
On the mesh, 0.4% of the modes came out below 0.3i THz. Imaginary modes count as real in what follows.
The zero-point energy is 31.0 meV/atom. The vibrational free energy is -32.7 meV/atom at 300 K and -361.1 at 900 K, with entropies of 4.47 and 7.68 k per atom.

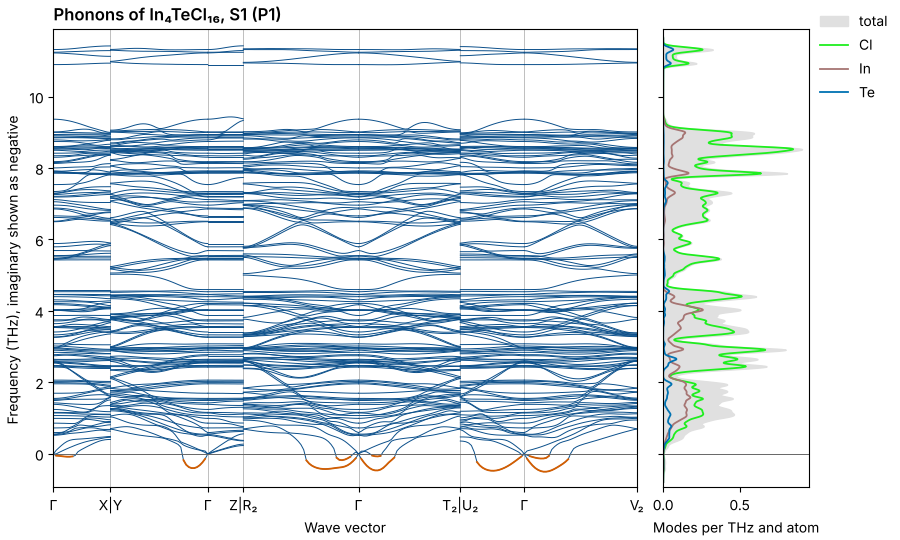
The phonon dispersion of S1, the lowest state, and its density of states by element, from finite displacements in a supercell of 672 atoms in the learned potential, with no splitting of longitudinal and transverse optical modes at Γ. A branch dips to 0.50i THz, but only where it is interpolated: at the wave vectors that the supercell holds, none is imaginary. The search's smaller supercell had given 0.79i THz at q = (0, 0.5, 0), which this one doesn't bear out. The top tenth of the frequency range, which ends near 11.4 THz, is 78% Cl and 22% Te by kinetic energy, and the lowest 15% of the modes are 55% Cl and 34% In.

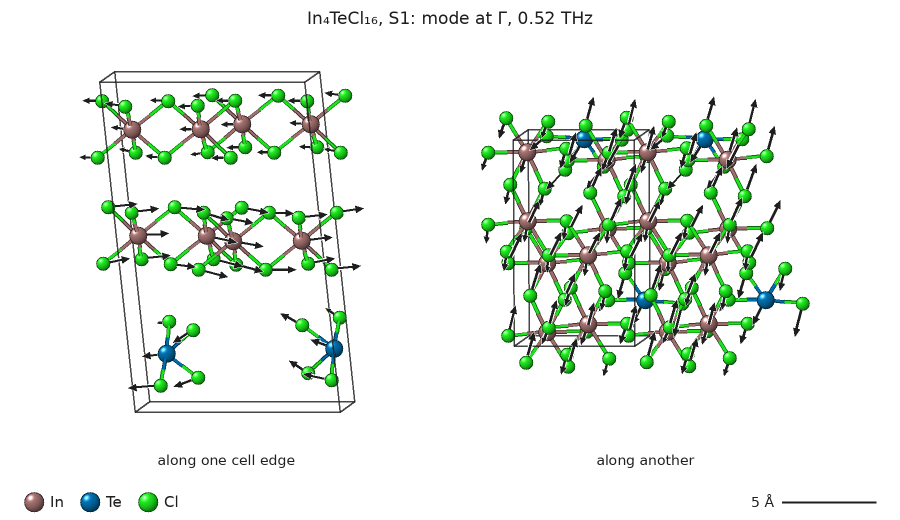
The lowest optical mode at Γ, in S1: 0.52 THz (17 cm⁻¹). By kinetic energy it is 49% Cl, 40% In and 11% Te. The arrows give the atoms' displacements, much enlarged and seen along two edges of the cell. Those under 15% of the largest are left out.

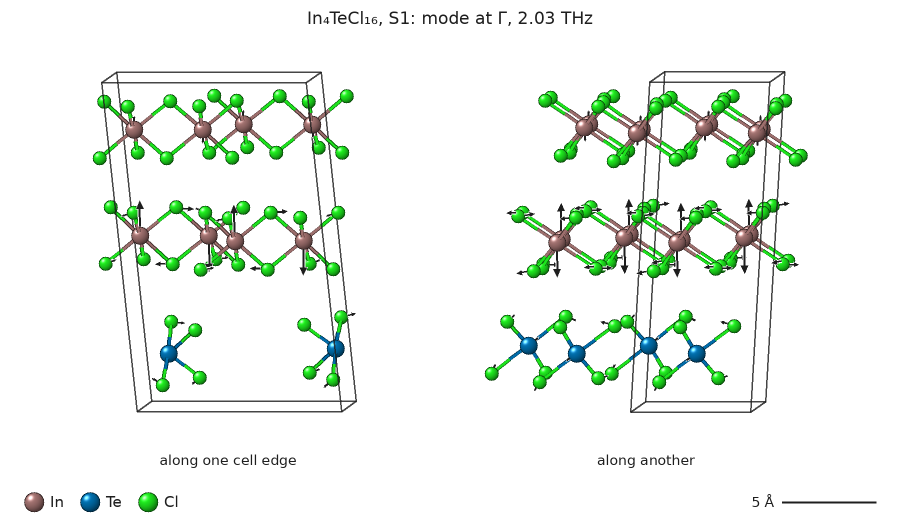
The mode at Γ in which In carries most of the motion, in S1: 2.03 THz (68 cm⁻¹). By kinetic energy it is 82% In and 17% Cl. The arrows give the atoms' displacements, much enlarged and seen along two edges of the cell. Those under 15% of the largest are left out.

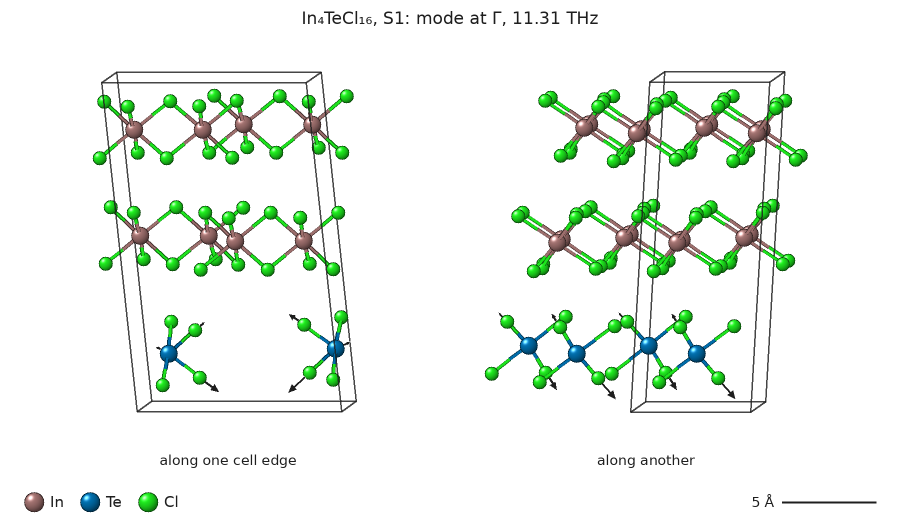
The highest mode at Γ, in S1: 11.31 THz (377 cm⁻¹). By kinetic energy it is 80% Cl and 20% Te. The arrows give the atoms' displacements, much enlarged and seen along two edges of the cell. Those under 15% of the largest are left out.

## S2, at +0.2 meV/atom

Harmonic phonons, in a supercell of 84 atoms: the mean frequency is 4.99 THz and the highest 11.38 THz.
This small supercell only interpolates most wave vectors, so imaginary modes in it are weak evidence of instability. They came out at q = (0, 0.5, 0.5), 0.86i THz (its cell is too large to follow); q = (0, 0.5, 0), 0.85i THz (its cell is too large to follow).
On the mesh, 0.5% of the modes came out below 0.3i THz. Imaginary modes count as real in what follows.
The zero-point energy is 31.0 meV/atom. The vibrational free energy is -32.8 meV/atom at 300 K and -361.2 at 900 K, with entropies of 4.48 and 7.68 k per atom.

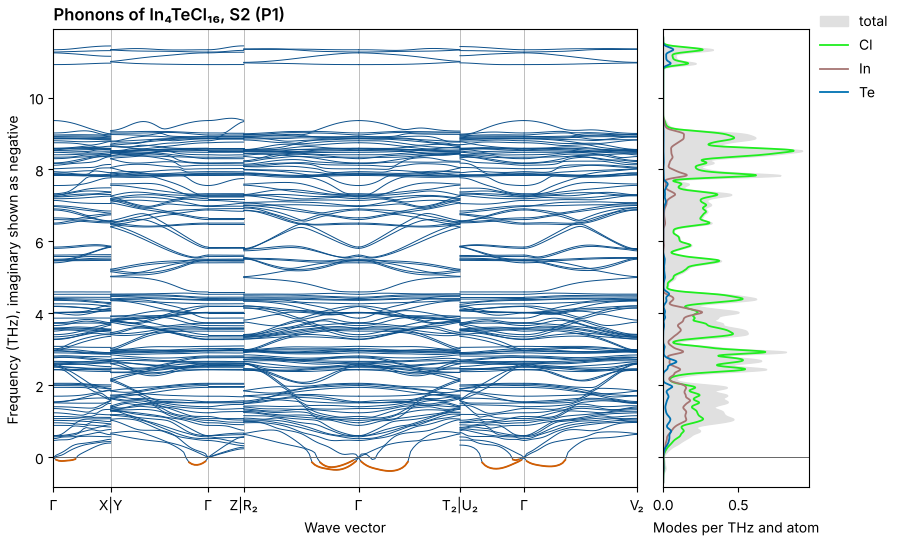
The phonon dispersion of S2, at +0.2 meV/atom, and its density of states by element, from finite displacements in a supercell of 672 atoms in the learned potential, with no splitting of longitudinal and transverse optical modes at Γ. A branch dips to 0.38i THz, but only where it is interpolated: at the wave vectors that the supercell holds, none is imaginary. The search's smaller supercell had given 0.86i THz at q = (0, 0.5, 0.5), which this one doesn't bear out. The top tenth of the frequency range, which ends near 11.4 THz, is 78% Cl and 22% Te by kinetic energy, and the lowest 15% of the modes are 56% Cl and 34% In.

## S3, at +0.2 meV/atom

Harmonic phonons, in a supercell of 84 atoms: the mean frequency is 4.98 THz and the highest 11.39 THz.
This small supercell only interpolates most wave vectors, so imaginary modes in it are weak evidence of instability. They came out at q = (0, 0.5, 0), 0.60i THz (its cell is too large to follow); q = (0, 0.5, 0.5), 0.51i THz (its cell is too large to follow).
On the mesh, 0.4% of the modes came out below 0.3i THz. Imaginary modes count as real in what follows.
The zero-point energy is 30.9 meV/atom. The vibrational free energy is -33.0 meV/atom at 300 K and -361.9 at 900 K, with entropies of 4.48 and 7.69 k per atom.

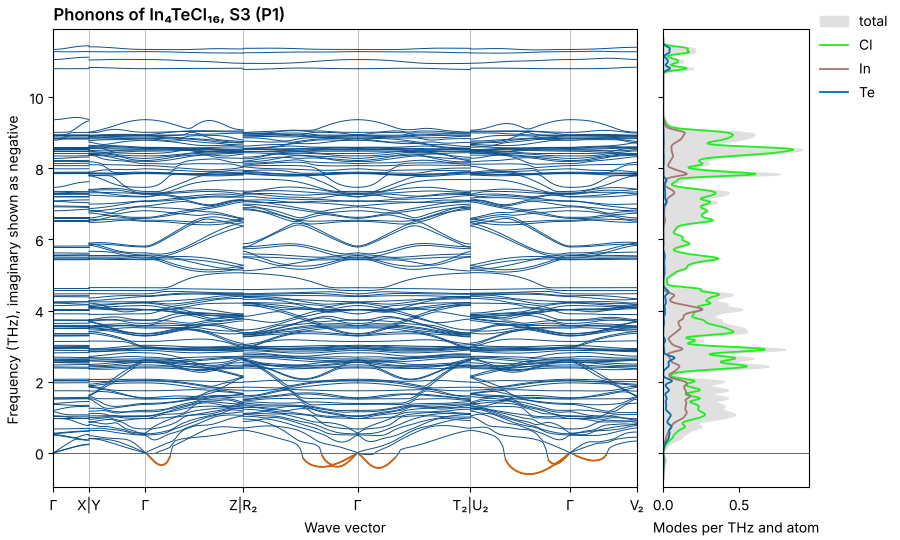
The phonon dispersion of S3, at +0.2 meV/atom, and its density of states by element, from finite displacements in a supercell of 672 atoms in the learned potential, with no splitting of longitudinal and transverse optical modes at Γ. A branch dips to 0.60i THz, but only where it is interpolated: at the wave vectors that the supercell holds, none is imaginary. The search's smaller supercell had given 0.60i THz at q = (0, 0.5, 0), which this one doesn't bear out. The top tenth of the frequency range, which ends near 11.4 THz, is 78% Cl and 22% Te by kinetic energy, and the lowest 15% of the modes are 55% Cl and 34% In.
